# Piezoelectricity, polarisation and second harmonics: GdMnSbO5, polymorph S2

The nominal charges in GdMnSbO5 are Gd +3, Mn +2, Sb +5 and O -2.

## Strained cells

The point group mm2 has no inversion centre, so a strain can polarise the crystal. The relaxed cell was strained in each of the six ways, in both senses, with the atoms held at their fractional places. Each cell gave its polarisation as a Berry phase, its stress and its forces, in r²SCAN+rVV10 with a Hubbard U of 3.2 eV on Gd and 3.65 eV on Mn in our DFT code, on a mesh of 5×4×3 k-points. Shears are engineering strains, and a positive stress is a tension. The phases are along the cell's three vectors, in cycles, and only their changes mean anything. For each cell our DFT code printed the axis, the mesh, and the electronic, ionic and total phases, and returned the stress in GPa, as xx, yy, zz, yz, xz and xy, and the forces in eV/Å:

```
strain xx +1%
b1 5×4×3 0.10608010 155.89391992 156.00000002
b2 5×4×3 0.00000000 156.00000000 156.00000000
b3 5×4×3 -0.70881652 166.18744612 165.47862960
stress 3.2616 1.0922 1.2748 0.0000 0.0000 0.0000
O1 0.14354 -0.04766 -0.05345
O2 0.14354 0.04766 -0.05345
O3 -0.14354 -0.04766 -0.05345
O4 -0.14354 0.04766 -0.05345
O5 -0.05357 0.00153 0.00304
O6 -0.05357 -0.00153 0.00304
O7 0.05357 0.00153 0.00304
O8 0.05357 -0.00153 0.00304
O9 -0.01560 -0.00019 -0.02701
O10 0.01560 0.00019 -0.02701
O11 0.01560 -0.00019 -0.02701
O12 -0.01560 0.00019 -0.02701
O13 0.03085 0.01426 0.05405
O14 0.03085 -0.01426 0.05405
O15 -0.03085 0.01426 0.05405
O16 -0.03085 -0.01426 0.05405
O17 -0.13053 0.06610 0.01570
O18 -0.13053 -0.06610 0.01570
O19 0.13053 0.06610 0.01570
O20 0.13053 -0.06610 0.01570
Mn1 -0.06648 -0.05003 0.01439
Mn2 0.06648 0.05003 0.01439
Mn3 0.06648 -0.05003 0.01439
Mn4 -0.06648 0.05003 0.01439
Sb1 0.06128 0.02827 0.03898
Sb2 -0.06128 -0.02827 0.03898
Sb3 -0.06128 0.02827 0.03898
Sb4 0.06128 -0.02827 0.03898
Gd1 -0.05779 0.01731 -0.04572
Gd2 0.05779 -0.01731 -0.04572
Gd3 0.05779 0.01731 -0.04572
Gd4 -0.05779 -0.01731 -0.04572

strain xx -1%
b1 5×4×3 0.10608012 155.89391992 156.00000004
b2 5×4×3 0.00000000 156.00000000 156.00000000
b3 5×4×3 -0.70966681 166.18744612 165.47777931
stress -3.4590 -1.1662 -1.3728 0.0000 0.0000 0.0000
O1 -0.16500 0.05459 0.06127
O2 -0.16500 -0.05459 0.06127
O3 0.16500 0.05459 0.06128
O4 0.16500 -0.05459 0.06128
O5 0.05597 -0.00245 -0.00225
O6 0.05597 0.00245 -0.00225
O7 -0.05598 -0.00245 -0.00225
O8 -0.05598 0.00245 -0.00225
O9 0.01862 -0.00021 0.03487
O10 -0.01863 0.00021 0.03487
O11 -0.01863 -0.00021 0.03487
O12 0.01862 0.00021 0.03487
O13 -0.02560 -0.01233 -0.06184
O14 -0.02560 0.01233 -0.06184
O15 0.02560 -0.01233 -0.06184
O16 0.02560 0.01233 -0.06184
O17 0.14419 -0.07193 -0.02523
O18 0.14419 0.07193 -0.02523
O19 -0.14419 -0.07193 -0.02523
O20 -0.14419 0.07193 -0.02523
Mn1 0.07635 0.05510 -0.01485
Mn2 -0.07636 -0.05510 -0.01485
Mn3 -0.07636 0.05510 -0.01485
Mn4 0.07635 -0.05510 -0.01485
Sb1 -0.07319 -0.03218 -0.03627
Sb2 0.07319 0.03218 -0.03627
Sb3 0.07319 -0.03218 -0.03627
Sb4 -0.07319 0.03218 -0.03627
Gd1 0.06327 -0.02360 0.04429
Gd2 -0.06327 0.02360 0.04429
Gd3 -0.06327 -0.02360 0.04429
Gd4 0.06327 0.02360 0.04429

strain yy +1%
b1 5×4×3 0.10608010 155.89391992 156.00000002
b2 5×4×3 0.00000000 156.00000000 156.00000000
b3 5×4×3 -0.71104638 166.18744612 165.47639974
stress 1.0885 3.1275 1.0361 0.0000 0.0000 0.0000
O1 -0.00009 -0.03930 0.01407
O2 -0.00009 0.03930 0.01407
O3 0.00009 -0.03930 0.01407
O4 0.00009 0.03930 0.01407
O5 -0.03972 -0.01559 0.01639
O6 -0.03972 0.01559 0.01639
O7 0.03971 -0.01559 0.01639
O8 0.03971 0.01559 0.01639
O9 -0.00997 0.02608 -0.00563
O10 0.00997 -0.02608 -0.00563
O11 0.00997 0.02608 -0.00563
O12 -0.00997 -0.02608 -0.00563
O13 0.01510 0.01237 -0.02008
O14 0.01510 -0.01237 -0.02008
O15 -0.01510 0.01237 -0.02008
O16 -0.01510 -0.01237 -0.02008
O17 -0.00034 0.00864 -0.01418
O18 -0.00034 -0.00864 -0.01418
O19 0.00034 0.00864 -0.01418
O20 0.00034 -0.00864 -0.01418
Mn1 0.00098 -0.02371 0.03606
Mn2 -0.00097 0.02371 0.03606
Mn3 -0.00097 -0.02371 0.03606
Mn4 0.00098 0.02371 0.03606
Sb1 0.00605 0.03669 -0.01750
Sb2 -0.00605 -0.03669 -0.01750
Sb3 -0.00605 0.03669 -0.01750
Sb4 0.00605 -0.03669 -0.01750
Gd1 -0.07467 -0.01970 -0.00914
Gd2 0.07467 0.01970 -0.00914
Gd3 0.07467 -0.01970 -0.00914
Gd4 -0.07467 0.01970 -0.00914

strain yy -1%
b1 5×4×3 0.10608011 155.89391992 156.00000003
b2 5×4×3 0.00000000 156.00000000 156.00000000
b3 5×4×3 -0.70744007 166.18744612 165.48000606
stress -1.1702 -3.3690 -1.0972 0.0000 0.0000 0.0000
O1 0.00132 0.04385 -0.01781
O2 0.00132 -0.04385 -0.01781
O3 -0.00132 0.04385 -0.01781
O4 -0.00132 -0.04385 -0.01781
O5 0.05718 0.01484 -0.01528
O6 0.05718 -0.01484 -0.01528
O7 -0.05718 0.01484 -0.01528
O8 -0.05718 -0.01484 -0.01528
O9 0.00729 -0.02469 0.01276
O10 -0.00729 0.02469 0.01276
O11 -0.00729 -0.02469 0.01276
O12 0.00729 0.02469 0.01276
O13 -0.01763 -0.00939 0.02026
O14 -0.01763 0.00939 0.02026
O15 0.01763 -0.00939 0.02026
O16 0.01763 0.00939 0.02026
O17 -0.00060 -0.00812 0.01043
O18 -0.00060 0.00812 0.01043
O19 0.00060 -0.00812 0.01043
O20 0.00060 0.00812 0.01043
Mn1 0.00005 0.02400 -0.03742
Mn2 -0.00004 -0.02400 -0.03741
Mn3 -0.00004 0.02400 -0.03741
Mn4 0.00005 -0.02400 -0.03742
Sb1 -0.00381 -0.03811 0.02304
Sb2 0.00381 0.03811 0.02304
Sb3 0.00381 -0.03811 0.02304
Sb4 -0.00381 0.03811 0.02304
Gd1 0.07757 0.01406 0.00400
Gd2 -0.07757 -0.01406 0.00400
Gd3 -0.07757 0.01406 0.00400
Gd4 0.07757 -0.01406 0.00400

strain zz +1%
b1 5×4×3 0.10608010 155.89391992 156.00000003
b2 5×4×3 -0.00000000 156.00000000 156.00000000
b3 5×4×3 -0.70869026 166.18744607 165.47875581
stress 1.2772 1.0414 3.3259 0.0000 0.0000 0.0000
O1 0.02320 -0.00862 -0.01520
O2 0.02320 0.00862 -0.01520
O3 -0.02320 -0.00861 -0.01520
O4 -0.02320 0.00861 -0.01520
O5 0.01528 -0.01374 0.02693
O6 0.01528 0.01374 0.02693
O7 -0.01528 -0.01374 0.02693
O8 -0.01528 0.01374 0.02693
O9 0.05596 -0.03619 -0.15784
O10 -0.05596 0.03619 -0.15784
O11 -0.05596 -0.03619 -0.15784
O12 0.05596 0.03619 -0.15784
O13 0.03876 0.04903 0.13583
O14 0.03876 -0.04903 0.13583
O15 -0.03877 0.04903 0.13583
O16 -0.03877 -0.04903 0.13583
O17 -0.04224 0.04813 0.05066
O18 -0.04224 -0.04813 0.05066
O19 0.04224 0.04813 0.05066
O20 0.04224 -0.04813 0.05066
Mn1 0.00732 0.00201 -0.00722
Mn2 -0.00731 -0.00201 -0.00722
Mn3 -0.00731 0.00201 -0.00722
Mn4 0.00732 -0.00201 -0.00722
Sb1 -0.03440 -0.02504 -0.06463
Sb2 0.03440 0.02504 -0.06463
Sb3 0.03440 -0.02504 -0.06463
Sb4 -0.03440 0.02504 -0.06463
Gd1 -0.00468 -0.05086 0.03146
Gd2 0.00468 0.05086 0.03146
Gd3 0.00468 -0.05086 0.03146
Gd4 -0.00468 0.05086 0.03146

strain zz -1%
b1 5×4×3 0.10608009 155.89391992 156.00000002
b2 5×4×3 0.00000000 156.00000000 156.00000000
b3 5×4×3 -0.70972934 166.18744615 165.47771681
stress -1.3707 -1.0916 -3.5950 0.0000 0.0000 0.0000
O1 -0.02357 0.00867 0.01607
O2 -0.02357 -0.00867 0.01607
O3 0.02357 0.00867 0.01607
O4 0.02357 -0.00867 0.01607
O5 -0.01463 0.01243 -0.02875
O6 -0.01463 -0.01243 -0.02875
O7 0.01463 0.01243 -0.02875
O8 0.01463 -0.01243 -0.02875
O9 -0.07319 0.04191 0.17782
O10 0.07318 -0.04191 0.17782
O11 0.07318 0.04191 0.17782
O12 -0.07319 -0.04191 0.17782
O13 -0.04790 -0.05415 -0.15702
O14 -0.04790 0.05415 -0.15702
O15 0.04789 -0.05415 -0.15702
O16 0.04789 0.05415 -0.15702
O17 0.05160 -0.04970 -0.05546
O18 0.05160 0.04970 -0.05546
O19 -0.05160 -0.04970 -0.05546
O20 -0.05160 0.04970 -0.05546
Mn1 -0.00871 -0.00276 0.01004
Mn2 0.00872 0.00275 0.01004
Mn3 0.00872 -0.00275 0.01004
Mn4 -0.00871 0.00276 0.01004
Sb1 0.03913 0.02685 0.07636
Sb2 -0.03913 -0.02685 0.07636
Sb3 -0.03913 0.02685 0.07636
Sb4 0.03913 -0.02685 0.07636
Gd1 -0.00188 0.05303 -0.03906
Gd2 0.00188 -0.05303 -0.03906
Gd3 0.00188 0.05303 -0.03906
Gd4 -0.00188 -0.05303 -0.03906

strain yz +2%
b1 5×4×3 0.10608010 155.89391992 156.00000002
b2 5×4×3 -0.00433153 156.00000002 155.99566849
b3 5×4×3 -0.70914309 166.18744604 165.47830295
stress -0.0397 -0.0414 -0.0410 1.9374 0.0000 0.0000
O1 0.03063 -0.01555 -0.00439
O2 -0.02484 -0.01394 -0.00202
O3 -0.03063 -0.01555 -0.00439
O4 0.02484 -0.01394 -0.00202
O5 -0.00433 0.02701 -0.02972
O6 0.00817 0.02753 0.02972
O7 0.00433 0.02701 -0.02972
O8 -0.00817 0.02753 0.02972
O9 0.01482 -0.08628 -0.12642
O10 0.01969 -0.09116 0.13513
O11 -0.01482 -0.08628 -0.12642
O12 -0.01970 -0.09116 0.13513
O13 0.01232 0.05862 0.14076
O14 -0.02350 0.06445 -0.13881
O15 -0.01232 0.05862 0.14076
O16 0.02349 0.06445 -0.13881
O17 -0.03717 0.02543 0.08098
O18 0.04626 0.02547 -0.08680
O19 0.03717 0.02543 0.08098
O20 -0.04626 0.02547 -0.08680
Mn1 0.00088 0.02631 0.03959
Mn2 -0.00124 0.02535 -0.04158
Mn3 -0.00087 0.02631 0.03959
Mn4 0.00125 0.02536 -0.04158
Sb1 -0.04535 -0.03233 -0.05648
Sb2 -0.04625 -0.03061 0.07144
Sb3 0.04535 -0.03233 -0.05648
Sb4 0.04625 -0.03061 0.07144
Gd1 -0.00249 -0.00642 -0.16716
Gd2 -0.00456 -0.00388 0.15574
Gd3 0.00249 -0.00642 -0.16716
Gd4 0.00456 -0.00388 0.15574

strain yz -2%
b1 5×4×3 0.10608010 155.89391992 156.00000002
b2 5×4×3 0.00433152 156.00000000 156.00433152
b3 5×4×3 -0.70914316 166.18744611 165.47830295
stress -0.0397 -0.0414 -0.0410 -1.9375 0.0000 0.0000
O1 -0.02484 0.01394 -0.00202
O2 0.03063 0.01555 -0.00439
O3 0.02484 0.01394 -0.00202
O4 -0.03063 0.01555 -0.00439
O5 0.00817 -0.02753 0.02972
O6 -0.00433 -0.02701 -0.02972
O7 -0.00817 -0.02753 0.02972
O8 0.00433 -0.02701 -0.02972
O9 -0.01970 0.09116 0.13513
O10 -0.01482 0.08628 -0.12642
O11 0.01969 0.09116 0.13513
O12 0.01482 0.08628 -0.12642
O13 -0.02350 -0.06445 -0.13881
O14 0.01232 -0.05862 0.14076
O15 0.02349 -0.06445 -0.13881
O16 -0.01232 -0.05862 0.14076
O17 0.04626 -0.02547 -0.08680
O18 -0.03717 -0.02543 0.08098
O19 -0.04626 -0.02547 -0.08680
O20 0.03717 -0.02543 0.08098
Mn1 0.00125 -0.02536 -0.04158
Mn2 -0.00087 -0.02631 0.03959
Mn3 -0.00124 -0.02535 -0.04158
Mn4 0.00088 -0.02631 0.03959
Sb1 0.04625 0.03061 0.07144
Sb2 0.04535 0.03233 -0.05648
Sb3 -0.04625 0.03061 0.07144
Sb4 -0.04535 0.03233 -0.05648
Gd1 0.00456 0.00388 0.15574
Gd2 0.00249 0.00642 -0.16716
Gd3 -0.00456 0.00388 0.15574
Gd4 -0.00249 0.00642 -0.16716

strain xz +2%
b1 5×4×3 0.10980711 155.89391992 156.00372704
b2 5×4×3 0.00000000 156.00000000 156.00000000
b3 5×4×3 -0.70914723 166.18744604 165.47829881
stress -0.0962 -0.0405 -0.0757 0.0000 2.3896 0.0000
O1 -0.12689 0.02345 0.07756
O2 -0.12689 -0.02345 0.07756
O3 -0.12014 -0.01960 -0.07269
O4 -0.12014 0.01960 -0.07269
O5 0.00476 -0.02215 -0.02210
O6 0.00476 0.02215 -0.02210
O7 0.00723 0.01941 0.01840
O8 0.00723 -0.01941 0.01840
O9 -0.11213 0.02148 0.17316
O10 -0.09676 0.01679 -0.15445
O11 -0.09676 -0.01679 -0.15445
O12 -0.11213 -0.02148 0.17316
O13 0.13475 0.02129 0.11973
O14 0.13475 -0.02129 0.11973
O15 0.14347 -0.02323 -0.13620
O16 0.14347 0.02323 -0.13620
O17 0.10176 -0.01764 -0.13072
O18 0.10176 0.01764 -0.13072
O19 0.07974 0.00863 0.11642
O20 0.07974 -0.00863 0.11642
Mn1 0.01792 -0.02326 0.02521
Mn2 0.01889 -0.02312 -0.02481
Mn3 0.01889 0.02312 -0.02481
Mn4 0.01792 0.02326 0.02521
Sb1 0.09318 -0.05270 -0.05022
Sb2 0.08362 -0.05800 0.05928
Sb3 0.08362 0.05800 0.05928
Sb4 0.09318 0.05270 -0.05022
Gd1 -0.12013 -0.02417 0.02710
Gd2 -0.10929 -0.02594 -0.02568
Gd3 -0.10929 0.02594 -0.02568
Gd4 -0.12013 0.02417 0.02710

strain xz -2%
b1 5×4×3 0.10235308 155.89391992 155.99627300
b2 5×4×3 0.00000000 156.00000000 156.00000000
b3 5×4×3 -0.70914725 166.18744606 165.47829881
stress -0.0962 -0.0405 -0.0757 0.0000 -2.3896 0.0000
O1 0.12014 -0.01960 -0.07269
O2 0.12014 0.01960 -0.07269
O3 0.12688 0.02345 0.07756
O4 0.12688 -0.02345 0.07756
O5 -0.00723 0.01941 0.01840
O6 -0.00723 -0.01941 0.01840
O7 -0.00476 -0.02215 -0.02210
O8 -0.00476 0.02215 -0.02210
O9 0.09675 -0.01679 -0.15445
O10 0.11213 -0.02148 0.17316
O11 0.11213 0.02148 0.17316
O12 0.09675 0.01679 -0.15445
O13 -0.14347 -0.02323 -0.13620
O14 -0.14347 0.02323 -0.13620
O15 -0.13476 0.02129 0.11973
O16 -0.13476 -0.02129 0.11973
O17 -0.07974 0.00863 0.11642
O18 -0.07974 -0.00863 0.11642
O19 -0.10176 -0.01764 -0.13072
O20 -0.10176 0.01764 -0.13072
Mn1 -0.01888 0.02312 -0.02481
Mn2 -0.01792 0.02326 0.02521
Mn3 -0.01792 -0.02326 0.02521
Mn4 -0.01888 -0.02312 -0.02481
Sb1 -0.08362 0.05800 0.05928
Sb2 -0.09318 0.05270 -0.05022
Sb3 -0.09318 -0.05270 -0.05022
Sb4 -0.08362 -0.05800 0.05928
Gd1 0.10929 0.02594 -0.02568
Gd2 0.12013 0.02417 0.02710
Gd3 0.12013 -0.02417 0.02710
Gd4 0.10929 -0.02594 -0.02568

strain xy +2%
b1 5×4×3 0.10608011 155.89391992 156.00000003
b2 5×4×3 0.00000008 155.99999991 155.99999999
b3 5×4×3 -0.70925073 166.18744612 165.47819540
stress -0.0923 -0.0686 -0.0461 0.0000 0.0000 2.2949
O1 -0.09974 0.04425 0.01490
O2 0.09779 0.04676 -0.01695
O3 -0.09779 -0.04676 -0.01695
O4 0.09973 -0.04425 0.01490
O5 0.00197 -0.24767 -0.01624
O6 0.01855 -0.24625 0.01796
O7 -0.01855 0.24625 0.01796
O8 -0.00197 0.24767 -0.01624
O9 0.02658 -0.03358 0.01770
O10 -0.02658 0.03358 0.01770
O11 0.02038 0.02721 -0.01188
O12 -0.02038 -0.02721 -0.01188
O13 0.04739 0.07225 0.01057
O14 -0.05209 0.07190 -0.01246
O15 0.05209 -0.07190 -0.01246
O16 -0.04739 -0.07225 0.01057
O17 0.15111 0.00717 -0.02063
O18 -0.14828 0.00999 0.01441
O19 0.14828 -0.00999 0.01441
O20 -0.15110 -0.00717 -0.02063
Mn1 -0.09230 -0.05225 -0.00356
Mn2 0.09231 0.05225 -0.00356
Mn3 -0.09852 0.05384 0.00223
Mn4 0.09852 -0.05384 0.00223
Sb1 0.09871 0.03041 -0.05229
Sb2 -0.09871 -0.03041 -0.05229
Sb3 0.09939 -0.02900 0.05673
Sb4 -0.09939 0.02900 0.05673
Gd1 0.04591 -0.25804 0.02966
Gd2 -0.04591 0.25804 0.02966
Gd3 0.03280 0.25983 -0.03014
Gd4 -0.03280 -0.25983 -0.03014

strain xy -2%
b1 5×4×3 0.10608011 155.89391992 156.00000003
b2 5×4×3 0.00000008 155.99999992 156.00000000
b3 5×4×3 -0.70925073 166.18744612 165.47819540
stress -0.0923 -0.0686 -0.0461 0.0000 0.0000 -2.2949
O1 0.09779 -0.04676 -0.01695
O2 -0.09974 -0.04425 0.01490
O3 0.09973 0.04425 0.01490
O4 -0.09779 0.04676 -0.01695
O5 0.01855 0.24625 0.01796
O6 0.00197 0.24767 -0.01624
O7 -0.00197 -0.24767 -0.01624
O8 -0.01855 -0.24625 0.01796
O9 -0.02038 0.02721 -0.01188
O10 0.02038 -0.02721 -0.01188
O11 -0.02658 -0.03358 0.01770
O12 0.02658 0.03358 0.01770
O13 -0.05209 -0.07190 -0.01246
O14 0.04739 -0.07225 0.01057
O15 -0.04739 0.07225 0.01057
O16 0.05209 0.07190 -0.01246
O17 -0.14828 -0.00999 0.01441
O18 0.15111 -0.00717 -0.02063
O19 -0.15110 0.00717 -0.02063
O20 0.14828 0.00999 0.01441
Mn1 0.09852 0.05384 0.00223
Mn2 -0.09852 -0.05384 0.00223
Mn3 0.09231 -0.05225 -0.00356
Mn4 -0.09230 0.05225 -0.00356
Sb1 -0.09939 -0.02900 0.05673
Sb2 0.09939 0.02900 0.05673
Sb3 -0.09871 0.03041 -0.05229
Sb4 0.09871 -0.03041 -0.05229
Gd1 -0.03280 0.25983 -0.03014
Gd2 0.03280 -0.25983 -0.03014
Gd3 -0.04591 -0.25804 0.02966
Gd4 0.04591 0.25804 0.02966
```

A change of one cycle is a polarisation of one electron's charge times that vector over the volume. For the strain yy the phases change by 0.00000, 0.00000, -0.00361 over 2%. Multiplying by the unstrained vectors, dividing by 390.93 Å³ and by the strain, and taking 1 e/Å² as 16.022 C/m² gives 0.000, 0.000, -0.075 C/m² along x, y and z. Here and below a 3×6 matrix has the polarisation along x, y and z as rows and the strains xx, yy, zz, yz, xz and xy as columns. With the atoms held, and averaged over the symmetry, the piezoelectric tensor e in C/m² is:

```
 0.000   0.000   0.000   0.000   0.040   0.000
 0.000   0.000   0.000  -0.064   0.000   0.000
 0.018  -0.075   0.022   0.000   0.000   0.000
```

Real atoms don't stay put. The strain's forces on them, Λ, shift them by Φ⁻¹Λ, where Φ is the force constants, and the Born charges turn those shifts into a polarisation. The shifts, in Å for a strain of 1, are the following for one atom of each site, along x, y and z:

| Site | xx | yy | zz | yz | xz | xy |
| --- | --- | --- | --- | --- | --- | --- |
| O1 | 1.01 -0.05 -0.10 | -0.31 -1.25 0.00 | 0.13 -0.49 0.40 | 0.09 -0.17 -0.07 | -0.51 -0.18 -0.08 | 0.00 0.43 0.18 |
| O5 | -0.25 0.11 0.23 | -0.51 -0.68 0.36 | 0.06 -0.41 0.21 | 0.06 0.04 -0.53 | 0.18 -0.02 -0.08 | 0.23 -0.57 0.98 |
| O9 | -0.31 -0.28 0.03 | 0.35 1.10 -0.05 | -0.16 -0.04 -0.99 | -0.34 -0.82 -0.20 | -0.37 0.21 0.32 | 0.37 1.37 0.17 |
| O13 | 0.47 0.02 0.09 | 0.03 0.25 -0.01 | -0.34 0.41 0.96 | -0.10 0.55 0.27 | 0.61 -0.33 0.33 | -0.25 0.73 -0.15 |
| O17 | -0.66 0.09 0.11 | -0.04 -0.36 -0.17 | -0.05 0.33 -0.12 | 0.14 0.12 0.77 | 0.22 -0.04 -0.73 | 0.70 -0.08 -0.11 |
| Mn1 | -1.04 -1.16 -0.03 | -0.08 -0.63 0.24 | 0.28 0.46 -0.27 | 0.05 0.22 0.01 | 0.14 -0.01 0.25 | -0.36 -0.44 -0.12 |
| Sb1 | -0.21 0.09 0.16 | 0.07 -0.47 -0.08 | 0.06 -0.47 -0.15 | -0.06 0.04 -0.03 | 0.11 -0.12 -0.03 | 0.31 0.02 -0.15 |
| Gd1 | -0.94 0.26 -0.48 | -0.90 -0.35 -0.30 | 0.02 -1.21 -0.04 | -0.10 0.02 -0.52 | -0.37 0.04 0.11 | 0.81 -0.70 -0.30 |

They add this to e, in C/m²:

```
 0.000   0.000   0.000   0.000  -0.069   0.000
 0.000   0.000   0.000   0.146   0.000   0.000
-0.230  -0.167  -0.389   0.000   0.000   0.000
```

So the whole tensor is:

```
 0.000   0.000   0.000   0.000  -0.028   0.000
 0.000   0.000   0.000   0.081   0.000   0.000
-0.212  -0.242  -0.367   0.000   0.000   0.000
```

Its largest entry has a size of 0.37 ± 0.01 C/m². Worked out again, it changes by 0.001 with every frequency raised by 0.15%, as the tests moved the first frozen mode, with its noise added in quadrature.

The same shifts lower the elastic constants by ΛᵀΦ⁻¹Λ/V, from a mean of 335.6 GPa for C₁₁, C₂₂ and C₃₃ with the atoms held to 273.6. At zero field, in GPa, they are:

```
251.7   94.9  125.5    0.0    0.0    0.0
 94.9  291.3  104.9    0.0    0.0    0.0
125.5  104.9  277.8    0.0    0.0    0.0
  0.0    0.0    0.0   69.1    0.0    0.0
  0.0    0.0    0.0    0.0   82.3    0.0
  0.0    0.0    0.0    0.0    0.0   68.8
```

The response to a stress is d = e C⁻¹, in pC/N:

```
 0.00   0.00   0.00   0.00  -0.34   0.00
 0.00   0.00   0.00   1.18   0.00   0.00
-0.15  -0.39  -1.11   0.00   0.00   0.00
```

Over all directions, the largest longitudinal coefficient, the charge on two faces for a force across them, is 1.1 ± 0.1 pC/N, along (0.00, 0.00, -1.00). None of the tests changes it in these digits. The strained cells' mesh, cutoff and step weren't tested, and aren't in these error bars. In Kelvin's form, which doubles the shear constants, the lowest eigenvalue of the elastic constants is 137.5 GPa.

The log of the vibrations tells of the spins and the U.

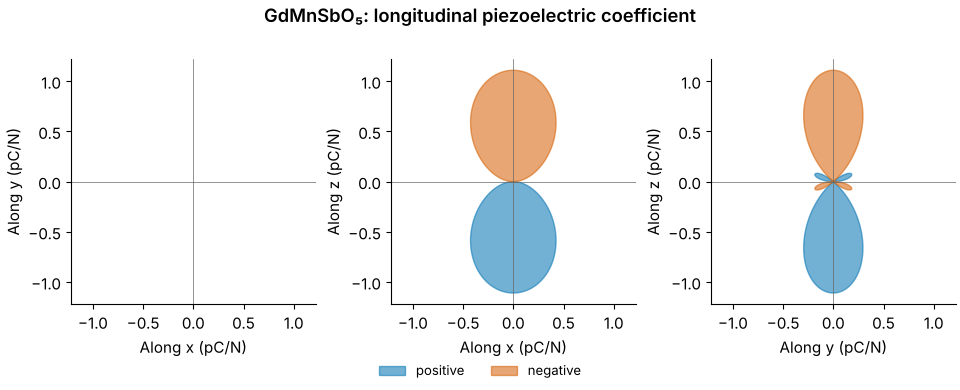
The longitudinal piezoelectric coefficient of polymorph S2 of GdMnSbO5 in the three Cartesian planes. The distance from the centre is its size along that direction, and the colour its sign. A plane that looks empty has almost none.

## Polarisation

The point group mm2 is polar. A polarisation has a meaning only against a non-polar reference, and the nearest centrosymmetric arrangement that was found in this cell needs an atom to move by 1.20 Å, so none is given.

## Second harmonics

The second-harmonic coefficients weren't calculated in these runs, since third-order perturbation theory was used only without spin.

The error bars are numerical, and rounded up. They leave out the functional's own error, which is usually the larger, and all effects of temperature.

These are this log's own runs. The modes and the unstrained crystal's tensors are from those of the earlier logs, whose wall times name their builds.

```
Our DFT code, r²SCAN+rVV10+U with spin, the stress and forces of a strained cell: 32 atoms (Pna2_1 at rest), 5×4×3 k-points, 500 eV, 29 s (median of 12 runs) on one NVIDIA H100 GPU
```

## Limits

All values are at 0 K, for a single domain.
